# Polymorphs under pressure: In3Ag3N4O16, polymorph S10

DFT here is VASP in r²SCAN+rVV10.

The nominal charges in In3Ag3N4O16 are In +3, Ag +1, N +5 and O -2.

## The polymorphs of In3Ag3N4O16 under pressure

Pressure favours the denser polymorph, since its free energy rises at a rate equal to its volume. All are counted from S10, which has the lowest free energy at 300 K among those calculated in DFT, though it need not have the lowest static energy. To first order, one that lies ΔF above it and differs in volume by ΔV overtakes it at P = −ΔF/ΔV, where one GPa times one Å³ is 6.2415 meV. The static energy ΔE gives a second estimate, without vibrations or the orderings' entropy.

No new runs are needed for this. A static energy is that of the polymorph's lowest state, as it was relaxed for the ranking in r²SCAN+rVV10, with no spin–orbit coupling, and a volume is the mean over its states by their shares at 300 K. The free energies are those of the polymorphs' ranking, which adds the learned potential's harmonic vibrations and the orderings' entropy to DFT's energies. A relaxation settles a volume only roughly, so a ΔV within a chosen 0.5%, here 0.062 Å³/atom, is taken to leave the crossing unresolved.

| polymorph | volume (Å³/atom) | ΔV (Å³/atom) | ΔF at 300 K (meV/atom) | static ΔE (meV/atom) | crossing at 300 K (GPa) | static crossing (GPa) |
| --- | --- | --- | --- | --- | --- | --- |
| S10 | 12.341 | 0.000 | 0.00 | 0.00 | — | — |
| S7 | 12.378 | +0.037 | +0.03 | -1.45 | unresolved | unresolved |
| S4 | 12.615 | +0.274 | +0.98 | +0.78 | none | none |
| S5 | 12.698 | +0.357 | +2.33 | +2.27 | none | none |
| S8 | 12.736 | +0.395 | +2.70 | +0.73 | none | none |
| S2 | 13.164 | +0.823 | +2.74 | +1.40 | none | none |
| S3 | 12.565 | +0.224 | +3.29 | +0.97 | none | none |
| S6 | 12.757 | +0.416 | +3.79 | +2.73 | none | none |
| S1 | 13.215 | +0.874 | +4.08 | +3.04 | none | none |
| S23 | 12.640 | +0.299 | +4.76 | +5.16 | none | none |

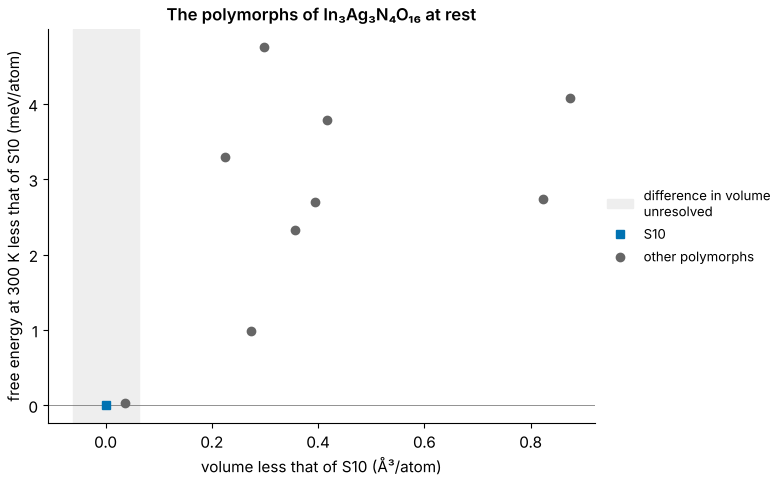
Each polymorph's free energy at 300 K against its static volume, both counted from those of S10. Pressure favours the points to the left.

First order neglects that two polymorphs may compress differently, so it holds only at a pressure that is small beside the bulk modulus. That of S10 is 50.3 GPa, and the order is followed to a fifth of it, 10.1 GPa. No polymorph that is more than 0.5% denser overtakes S10 at 300 K up to 10.1 GPa. Allowing for a volume that is up to 0.062 Å³/atom smaller than calculated, S7 might overtake S10 below 10.1 GPa.

### How far to trust it

The thermal terms are the learned potential's and harmonic, which is poor for a polymorph with soft modes, and nothing here measures their error. The volumes are static ones at rest, so thermal expansion is left out. Only polymorphs that were calculated in DFT are compared, so a denser one that is high at rest would be missed, and so would decomposition into other compounds.
